# Polymorphs under pressure: K2Rb2AgHgAs6S18, polymorph F1

DFT here is VASP in r²SCAN+rVV10.

The nominal charges in K2Rb2AgHgAs6S18 are K +1, Rb +1, Ag +1, Hg +1, As +5 and S -2.

## The polymorphs of K2Rb2AgHgAs6S18 under pressure

Pressure favours the denser polymorph, since its free energy rises at a rate equal to its volume. All are counted from F1, which has the lowest free energy at 300 K among those calculated in DFT, though it need not have the lowest static energy. To first order, one that lies ΔF above it and differs in volume by ΔV overtakes it at P = −ΔF/ΔV, where one GPa times one Å³ is 6.2415 meV. The static energy ΔE gives a second estimate, without vibrations or the orderings' entropy.

No new runs are needed for this. A static energy is that of the polymorph's lowest state, as it was relaxed for the ranking in r²SCAN+rVV10, with no spin–orbit coupling, and a volume is the mean over its states by their shares at 300 K. The free energies are those of the polymorphs' ranking, which adds the learned potential's harmonic vibrations and the orderings' entropy to DFT's energies. A relaxation settles a volume only roughly, so a ΔV within a chosen 0.5%, here 0.134 Å³/atom, is taken to leave the crossing unresolved.

| polymorph | volume (Å³/atom) | ΔV (Å³/atom) | ΔF at 300 K (meV/atom) | static ΔE (meV/atom) | crossing at 300 K (GPa) | static crossing (GPa) |
| --- | --- | --- | --- | --- | --- | --- |
| F1 | 26.721 | 0.000 | 0.00 | 0.00 | — | — |
| S5 | 26.326 | -0.395 | +1.13 | +0.25 | 0.46 | 0.10 |
| S62 | 26.639 | -0.082 | +1.54 | +2.31 | unresolved | unresolved |
| S37 | 26.687 | -0.034 | +2.46 | +2.68 | unresolved | unresolved |
| S47 | 26.552 | -0.169 | +2.89 | +2.80 | 2.74 | 2.65 |
| S164 | 26.654 | -0.067 | +3.04 | +4.39 | unresolved | unresolved |
| S105 | 26.682 | -0.039 | +3.13 | +3.87 | unresolved | unresolved |
| S84 | 26.603 | -0.118 | +4.06 | +3.89 | unresolved | unresolved |
| S77 | 26.700 | -0.021 | +4.42 | +4.23 | unresolved | unresolved |

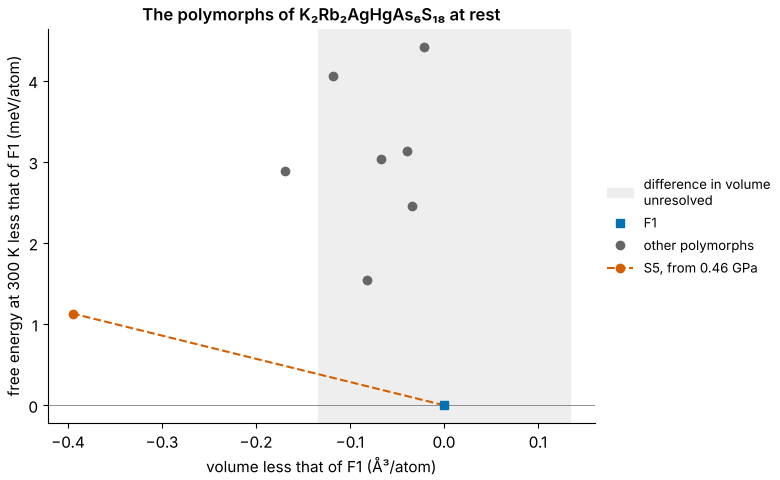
Each polymorph's free energy at 300 K against its static volume, both counted from those of F1. Pressure favours the points to the left. A dashed line leads to each polymorph that takes over, and its steepness is proportional to the pressure at which it does.

First order neglects that two polymorphs may compress differently, so it holds only at a pressure that is small beside the bulk modulus. That of F1's main ordering is 15.4 GPa, and the order is followed to a fifth of it, 3.1 GPa. At 300 K, S5 takes over from F1 at 1.13/(0.395 × 6.2415) = 0.46 GPa. Moving their difference in volume by 0.134 either way makes that 0.34 to 0.69 GPa, and each meV per atom of error in their free energies moves it by 0.41 GPa.

### How far to trust it

The thermal terms are the learned potential's and harmonic, which is poor for a polymorph with soft modes, and nothing here measures their error. The volumes are static ones at rest, so thermal expansion is left out. Only polymorphs that were calculated in DFT are compared, so a denser one that is high at rest would be missed, and so would decomposition into other compounds.
